# Isotope shifts of the vibrations: Cr2Se2O7, polymorph S1

The nominal charges in Cr2Se2O7 are Cr +3, Se +4 and O -2.

The modes are from r²SCAN+rVV10 with a Hubbard U of 3.59 eV on Cr, in our DFT code. The log of the vibrations tells of the spins and the U.

Changing an isotope changes the masses and leaves the force constants alone, so the shifts show which atoms each line belongs to. The dynamical matrix was built again from the force constants that were calculated for the vibrations at Γ, with each of the elements below in turn given another mass, and modes were paired by the overlap of their eigenvectors. A star marks a pair whose squared overlap is under 0.7, where the new mass mixes neighbouring modes and the shift means little. The masses are physical constants.

| Element | Usual mass (amu) | Substituted mass (amu) |
| --- | --- | --- |
| O | 15.999 | 17.999 |
| Cr | 51.996 | 53.939 |
| Se | 78.971 | 81.917 |

| cm⁻¹ | Symmetry | O's share (%), and shift with ¹⁸O (cm⁻¹) | Cr's share (%), and shift with ⁵⁴Cr (cm⁻¹) | Se's share (%), and shift with ⁸²Se (cm⁻¹) |
| --- | --- | --- | --- | --- |
| 92.3 | Ag | 54, -3.01 | 8, -0.15 | 37, -0.64 |
| 107.0 | Ag | 32, -2.13 | 6, -0.12 | 62, -1.22 |
| 120.0 | Ag | 36, -2.64 | 14, -0.31 | 50, -1.12 |
| 132.5 | Au | 32, -2.61 | 8, -0.20 | 61, -1.48 |
| 139.8 | Au | 45, -3.88 | 5, -0.12 | 50, -1.29 |
| 141.0 | Ag | 36, -3.15 | 14, -0.37 | 50, -1.30 |
| 159.7 | Ag | 38, -3.72 | 9, -0.26 | 53, -1.58 |
| 165.2 | Au | 67, -6.58 | 3, -0.10 | 30, -0.93 |
| 170.4 | Ag | 40, -4.34 | 3, -0.10 | 57, -1.80 |
| 180.3 | Ag | 40, -4.21 | 23, -0.81 | 36, -1.18 |
| 182.6 | Au | 37, -3.89 | 13, -0.46 | 50, -1.68 |
| 192.1 | Ag | 43, -4.77 | 17, -0.58 | 40, -1.39 |
| 192.4 | Au | 45, -5.11 | 20, -0.72 | 35, -1.19 |
| 207.5 | Ag | 50, -5.99 | 32, -1.20 | 18, -0.68 |
| 221.0 | Au | 61, -8.11 | 15, -0.62 | 24, -0.97 |
| 223.9 | Ag | 39, -5.25 | 35, -1.46 | 26, -1.03 |
| 229.0 | Au | 38, -5.56 | 36, -1.51 | 26, -1.10 |
| 256.4 | Ag | 32, -5.12 | 58, -2.76 | 9, -0.43 |
| 270.3 | Au | 57, -8.65 | 33, -1.61 | 11, -0.53 |
| 277.7 | Au | 45, -8.37 | 36, -1.92 | 19, -0.94 |
| 285.2 | Ag | 48, -8.26 | 41, -2.14 | 12, -0.60 |
| 287.3 | Au | 66, -10.94 | 16, -0.82 | 18, -0.96 |
| 293.4 | Ag | 58, -9.91 | 29, -1.55 | 14, -0.71 |
| 302.9 | Au | 46, -7.79 | 47, -2.57 | 7, -0.39 |
| 318.1 | Au | 65, -11.77 | 22, -1.27 | 13, -0.73 |
| 320.2 | Ag | 70, -13.05 | 27, -1.60 | 3, -0.17 |
| 325.8 | Ag | 43, -9.54 | 52, -3.19 | 5, -0.29 |
| 340.1 | Ag | 75, -13.47 | 20, -1.20 | 5, -0.30 |
| 351.3 | Au | 56, -12.07 | 39, -2.64 | 5, -0.31 |
| 354.9 | Ag | 63, -12.84 | 35, -2.30 | 2, -0.13 |
| 364.7 | Au | 75, -15.94 | 22, -1.49 | 3, -0.19 |
| 372.3 | Au | 51, -10.56 | 40, -2.65 | 8, -0.55 |
| 381.0 | Ag | 73, -15.81 | 24, -1.66 | 3, -0.23 |
| 395.9 | Au | 52, -11.18 | 42, -2.91 | 6, -0.41 |
| 409.7 | Ag | 56, -13.26 | 43, -3.13 | 2, -0.13 |
| 414.8 | Au | 64, -14.71 | 32, -2.41 | 4, -0.27 |
| 428.3 | Ag | 72, -16.17 | 20, -1.50 | 7, -0.57 |
| 451.2 | Au | 84, -21.29 | 12, -0.90 | 4, -0.34 |
| 470.6 | Ag | 70, -18.50 | 24, -2.05 | 6, -0.50 |
| 470.7 | Au | 90, -24.04 | 5, -0.44 | 5, -0.39 |
| 492.6 | Ag | 93, -25.94 | 4, -0.33 | 4, -0.32 |
| 520.4 | Ag | 89, -26.37 | 4, -0.35 | 8, -0.71 |
| 521.5 | Au | 86, -25.55 | 8, -0.73 | 6, -0.62 |
| 526.2 | Au | 77, -23.09 | 15, -1.37 | 8, -0.75 |
| 539.4 | Ag | 77, -23.42 | 16, -1.52 | 8, -0.74 |
| 553.6 | Au | 79, -24.51 | 16, -1.56 | 5, -0.52 |
| 568.5 | Ag | 75, -22.68 | 19, -2.13 | 6, -0.65 |
| 570.6 | Ag | 88, -29.38 | 11, -0.87 | 1, -0.13 |
| 592.3 | Au | 82, -27.34 | 13, -1.35 | 5, -0.60 |
| 609.3 | Au | 85, -29.43 | 5, -0.56 | 9, -1.01 |
| 623.8 | Ag | 86, -30.34 | 3, -0.34 | 11, -1.24 |
| 643.5 | Ag | 86, -31.33 | 1, -0.10 | 13, -1.53 |
| 644.9 | Au | 87, -31.69 | 8, -0.89 | 6, -0.66 |
| 691.0 | Ag | 90, -35.51 | 3, -0.36 | 7, -0.89 |
| 707.6 | Au | 86, -34.54 | 0, -0.05 | 14, -1.75 |
| 726.9 | Ag | 84, -34.82 | 2, -0.25 | 14, -1.79 |
| 761.7 | Au | 84, -36.51 | 1, -0.09 | 15, -2.06 |
| 772.8 | Ag | 86, -37.90 | 2, -0.24 | 12, -1.63 |
| 773.4 | Au | 89, -39.17 | 4, -0.59 | 7, -0.93 |
| 838.9 | Ag | 90, -43.04 | 1, -0.15 | 9, -1.36 |
| 846.2 | Au | 89, -42.91 | 0, -0.07 | 11, -1.60 |
| 848.6 | Ag | 90, -43.41 | 0, -0.06 | 10, -1.46 |
| 855.1 | Au | 90, -43.57 | 1, -0.20 | 9, -1.39 |

For a small change of mass, or a mode that the element dominates, and unless the mode mixes with a near one of its own symmetry, a shift is close to ω[√(1 − s(1 − m/m′)) − 1], where m and m′ are the two masses and s is the element's share of the kinetic energy. That is exact for a diatomic molecule, and for any mode to first order in the change of mass. For the mode at 855 cm⁻¹ (Au) with ¹⁸O that is 855.1 × [√(1 − 0.896 × 0.1111) − 1] = -43.67 cm⁻¹, against -43.57 from the whole matrix. The shifts are harmonic, and leave out the change of volume and the disorder of a mixture of isotopes.

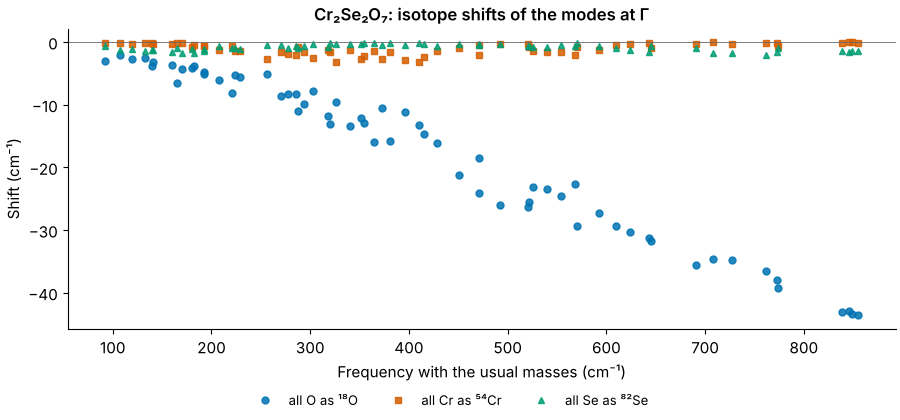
How far each real mode at Γ of polymorph S1 of Cr2Se2O7 moves when all atoms of one element are given another isotope's mass.
